# The statistical mechanics of Na2Cu4TeCl8

The nominal charges in Na2Cu4TeCl8 are Na +1, Cu +2, Te -2 and Cl -1. This works out the orderings within each of its polymorphs, which polymorph is lowest at each temperature, and whether it would split into other compounds. These energies come from a learned interatomic potential, not from DFT, and are for static structures at zero pressure. Heights are in meV per atom above the lowest state that the search found. A structure is given by its space group, its conventional cell in Å and degrees, and one atom of each site, with its Wyckoff position and fractional coordinates. Wave vectors and meshes refer to the primitive cell that was calculated, which isn't always the one printed. An atom's neighbours are those within 1.2 times the distance of its nearest, with each distance scaled by the two atoms' covalent radii, and any within the sum of those radii.

## Exchanges

The energy in eV to exchange two atoms and relax, from the cheapest to the dearest exchange tried:
In S1, in a cell of 60 atoms: Na with Cu, 0.60 to 1.19; Cl with Te, 1.49 to 2.37.
In S2, in a cell of 30 atoms: Na with Cu, 0.19 to 1.03; Cl with Te, 1.09 to 1.89.
In S3, in a cell of 60 atoms: Na with Cu, 0.43 to 0.84; Cl with Te, 1.41 to 2.61.
In S4, in a cell of 30 atoms: Na with Cu, 0.35 to 1.08; Cl with Te, 1.14 to 2.52.
In S5, in a cell of 60 atoms: Na with Cu, 0.59 to 0.92; Cl with Te, 1.47 to 2.93.
In S6, in a cell of 60 atoms: Na with Cu, 0.34 to 0.88; Cl with Te, 1.41 to 2.68.
In S7, in a cell of 60 atoms: Na with Cu, 0.30 to 0.63; Cl with Te, 1.16 to 3.67.
In S8, in a cell of 30 atoms: Na with Cu, 0.21 to 1.03; Cl with Te, 0.89 to 2.71.
In S9, in a cell of 60 atoms: Na with Cu, 0.38 to 1.08; Cl with Te, 1.25 to 2.68.
In S10, in a cell of 30 atoms: Na with Cu, 0.36 to 0.74; Cl with Te, 0.93 to 1.94.
In S14, in a cell of 60 atoms: Na with Cu, 0.32 to 0.85; Cl with Te, 1.11 to 3.03.
In S18, in a cell of 60 atoms: Na with Cu, 0.27 to 0.70; Cl with Te, 1.00 to 1.85.

## Framework F1

Framework F1 was taken from state S2. In its cell of 30 atoms, Na and Cu share sites, which gives 495 arrangements. With the shared sites taken as alike it has space group P1, and 2 symmetry operations map the cell on itself. Symmetry leaves 255 distinct ones, and all were relaxed. In 165 the atoms left the framework as they relaxed.

At 300 K, kT = 0.02585 eV. For F1, the 10 largest terms g exp(−ΔE/kT), with ΔE in eV for the cell of 30 atoms above its lowest ordering, and g the number of arrangements that an ordering stands for:
1 × exp(−0.0000/0.02585) = 1
1 × exp(−0.1571/0.02585) = 0.002297
2 × exp(−0.1869/0.02585) = 0.00145
2 × exp(−0.2303/0.02585) = 0.0002704
2 × exp(−0.3334/0.02585) = 5.016e-06
2 × exp(−0.3389/0.02585) = 4.051e-06
2 × exp(−0.3391/0.02585) = 4.019e-06
2 × exp(−0.3622/0.02585) = 1.648e-06
2 × exp(−0.3636/0.02585) = 1.559e-06
2 × exp(−0.3858/0.02585) = 6.605e-07
The other 245 orderings add 2.1e-06.
Z = 1.004, so F = −kT ln Z = -0.0001 eV for the cell, or 0.00 meV/atom. The mean ΔE is 0.0007 eV, so S = ln Z + ⟨ΔE⟩/kT = 0.004 + 0.027 = 0.031 k for the cell, against ln 495 = 6.205 k for a random arrangement.

At 900 K, kT = 0.07756 eV. For F1, the 10 largest terms g exp(−ΔE/kT), with ΔE in eV for the cell of 30 atoms above its lowest ordering, and g the number of arrangements that an ordering stands for:
1 × exp(−0.0000/0.07756) = 1
2 × exp(−0.1869/0.07756) = 0.1797
1 × exp(−0.1571/0.07756) = 0.1319
2 × exp(−0.2303/0.07756) = 0.1026
2 × exp(−0.3334/0.07756) = 0.02717
2 × exp(−0.3389/0.07756) = 0.02531
2 × exp(−0.3391/0.07756) = 0.02524
2 × exp(−0.3622/0.07756) = 0.01875
2 × exp(−0.3636/0.07756) = 0.01841
2 × exp(−0.3858/0.07756) = 0.01382
The other 245 orderings add 0.1455.
Z = 1.688, so F = −kT ln Z = -0.0406 eV for the cell, or -1.35 meV/atom. The mean ΔE is 0.1134 eV, so S = ln Z + ⟨ΔE⟩/kT = 0.524 + 1.462 = 1.985 k for the cell, against ln 495 = 6.205 k for a random arrangement.

For F1 against temperature: the mean energy and the free energy of the arrangements (meV/atom above the lowest state, without vibrations), their entropy and heat capacity (k per atom), the lowest ordering's share, and the Warren–Cowley parameters of nearest shared sites (Na-Cu), which are negative where unlike neighbours are commoner than by chance. Where the atoms' sizes differ much, that shell can miss the longer bonds, and since the parameters are normalised by the overall composition they can then pass their usual bounds. An ordering's symmetry copies count as arrangements here. A random arrangement's entropy is 0.207 k per atom.
100 K: E +1.4, F +1.4, S 0.000, C 0.000, lowest 100%, α -0.12
200 K: E +1.4, F +1.4, S 0.000, C 0.000, lowest 100%, α -0.12
300 K: E +1.4, F +1.4, S 0.001, C 0.006, lowest 100%, α -0.12
450 K: E +1.6, F +1.3, S 0.008, C 0.031, lowest 96%, α -0.12; 1.7% has left the framework
600 K: E +2.3, F +1.2, S 0.022, C 0.072, lowest 87%, α -0.12; 4.7% has left the framework
750 K: E +3.5, F +0.8, S 0.043, C 0.114, lowest 74%, α -0.12; 9.1% has left the framework
900 K: E +5.2, F 0.0, S 0.066, C 0.139, lowest 59%, α -0.11; 14% has left the framework
1050 K: E +7.0, F -1.0, S 0.088, C 0.142, lowest 46%, α -0.11; 20% has left the framework
1200 K: E +8.8, F -2.2, S 0.107, C 0.133, lowest 35%, α -0.10; 26% has left the framework
1500 K: E +11.9, F -5.3, S 0.133, C 0.107, lowest 21%, α -0.10; 35% has left the framework
1800 K: E +14.4, F -9.0, S 0.151, C 0.085, lowest 13%, α -0.09; 41% has left the framework

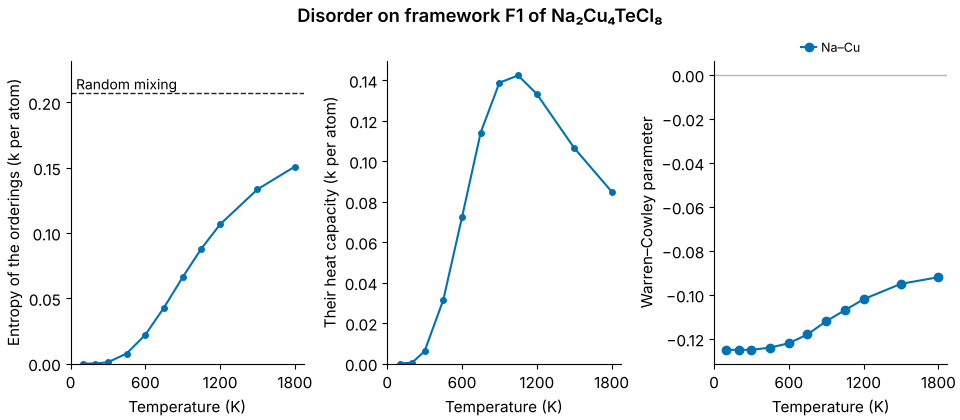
The orderings of framework F1 in equilibrium, without vibrations. Their entropy is 0.001 k per atom at 300 K and 0.066 at 900 K, against 0.207 for random mixing. A negative Warren–Cowley parameter means that unlike neighbours are commoner than by chance; up to 41% of the weight is on orderings that left the framework.

The lowest ordering of F1:
P1; a 6.897, b 7.384, c 7.533, α 104.8, β 106.1, γ 97.2
Na 0.515 0.755 0.260
Na 0.937 0.450 0.811
Cu 0.375 0.256 0.868
Cu 0.721 0.344 0.216
Cu 0.049 0.046 0.083
Cu 0.416 0.422 0.516
Te 0.454 0.932 0.775
Cl 0.757 0.041 0.165
Cl 0.193 0.807 0.967
Cl 0.707 0.548 0.500
Cl 0.161 0.303 0.587
Cl 0.206 0.346 0.099
Cl 0.667 0.519 0.004
Cl 0.712 0.049 0.640
Cl 0.203 0.806 0.459
Na has 6 or 7 Cl at 2.68–3.20 Å; Cu has 2 to 4 Te/Cl at 2.13–2.49 Å; Te–Cl contacts of 2.39–2.46 Å.
Volume 23.22 Å³/atom. Energy +1.4 meV/atom.

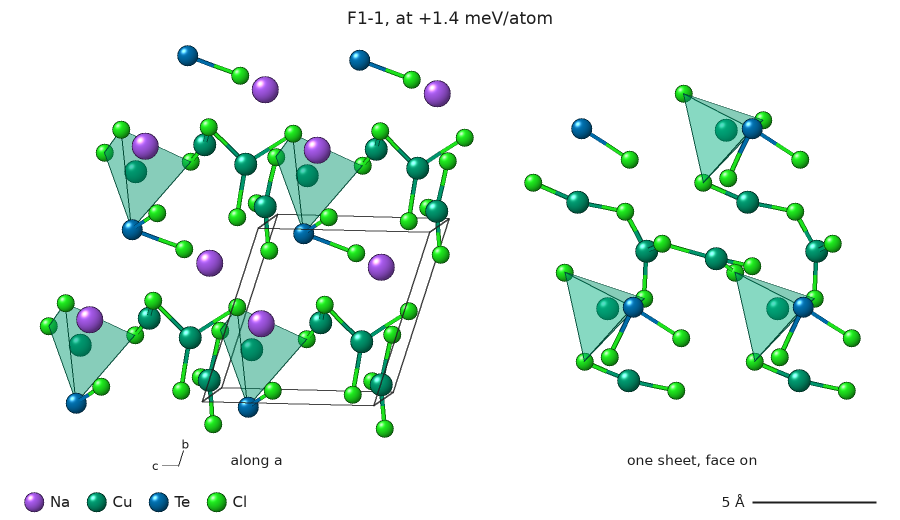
F1-1, at +1.4 meV/atom, seen along a (left) and as one sheet, face on (right), with its conventional cell outlined. Polyhedra are drawn round Cu where four to nine neighbours enclose it, and the bonds of Na are left out.

The special quasirandom structure of F1, relaxed:
P1; a 8.373, b 9.610, c 9.919, α 74.3, β 68.1, γ 75.6
Na 0.029 0.507 0.262
Na 0.134 0.753 0.673
Na 0.904 0.401 0.959
Na 0.510 0.770 0.770
Cu 0.573 0.293 0.303
Cu 0.489 0.888 0.354
Cu 0.392 0.469 0.935
Cu 0.089 0.987 0.013
Cu 0.225 0.146 0.249
Cu 0.645 0.103 0.674
Cu 0.881 0.911 0.413
Cu 0.551 0.452 0.498
Te 0.148 0.271 0.627
Te 0.665 0.839 0.106
Cl 0.439 0.294 0.708
Cl 0.189 0.973 0.775
Cl 0.351 0.339 0.194
Cl 0.185 0.931 0.398
Cl 0.019 0.176 0.130
Cl 0.123 0.571 0.940
Cl 0.699 0.082 0.982
Cl 0.917 0.269 0.535
Cl 0.953 0.806 0.212
Cl 0.695 0.491 0.251
Cl 0.801 0.883 0.673
Cl 0.668 0.492 0.835
Cl 0.492 0.687 0.547
Cl 0.594 0.059 0.417
Cl 0.140 0.532 0.512
Cl 0.414 0.849 0.036
Na has 4 to 6 Cl at 2.56–3.04 Å; Cu has 2 to 4 Te/Cl at 2.19–2.54 Å; Te–Cl contacts of 2.36–2.45 Å.
Volume 23.44 Å³/atom. Energy +38.5 meV/atom.

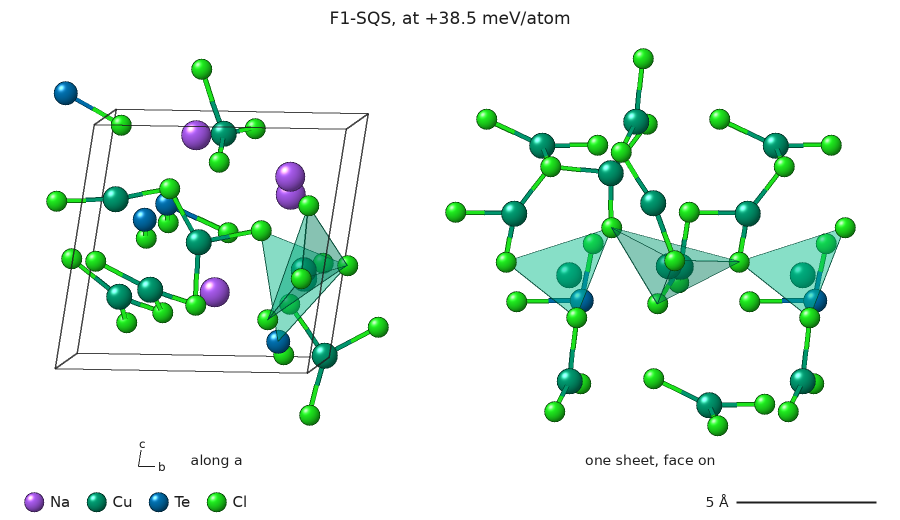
F1-SQS, at +38.5 meV/atom, seen along a (left) and as one sheet, face on (right), with its conventional cell outlined. Polyhedra are drawn round Cu where four to nine neighbours enclose it, and the bonds of Na are left out.

## Framework F2

Framework F2 was taken from state S10. In its cell of 30 atoms, Na and Cu share sites, which gives 495 arrangements. With the shared sites taken as alike it has space group P1, and 1 symmetry operations map the cell on itself. Symmetry leaves 495 distinct ones, and all were relaxed. In 398 the atoms left the framework as they relaxed.

At 300 K, kT = 0.02585 eV. For F2, the 10 largest terms g exp(−ΔE/kT), with ΔE in eV for the cell of 30 atoms above its lowest ordering, and g the number of arrangements that an ordering stands for:
1 × exp(−0.0000/0.02585) = 1
1 × exp(−0.3405/0.02585) = 1.905e-06
1 × exp(−0.3452/0.02585) = 1.588e-06
1 × exp(−0.3607/0.02585) = 8.703e-07
1 × exp(−0.3690/0.02585) = 6.333e-07
1 × exp(−0.3716/0.02585) = 5.711e-07
1 × exp(−0.3983/0.02585) = 2.033e-07
1 × exp(−0.4295/0.02585) = 6.096e-08
1 × exp(−0.4299/0.02585) = 6.005e-08
1 × exp(−0.4516/0.02585) = 2.592e-08
The other 485 orderings add 2.029e-07.
Z = 1, so F = −kT ln Z = 0.0000 eV for the cell, or 0.00 meV/atom. The mean ΔE is 0.0000 eV, so S = ln Z + ⟨ΔE⟩/kT = 0.000 + 0.000 = 0.000 k for the cell, against ln 495 = 6.205 k for a random arrangement.

At 900 K, kT = 0.07756 eV. For F2, the 10 largest terms g exp(−ΔE/kT), with ΔE in eV for the cell of 30 atoms above its lowest ordering, and g the number of arrangements that an ordering stands for:
1 × exp(−0.0000/0.07756) = 1
1 × exp(−0.3405/0.07756) = 0.0124
1 × exp(−0.3452/0.07756) = 0.01167
1 × exp(−0.3607/0.07756) = 0.009547
1 × exp(−0.3690/0.07756) = 0.008587
1 × exp(−0.3716/0.07756) = 0.008297
1 × exp(−0.3983/0.07756) = 0.00588
1 × exp(−0.4295/0.07756) = 0.003936
1 × exp(−0.4299/0.07756) = 0.003916
1 × exp(−0.4516/0.07756) = 0.002959
The other 485 orderings add 0.06801.
Z = 1.135, so F = −kT ln Z = -0.0098 eV for the cell, or -0.33 meV/atom. The mean ΔE is 0.0537 eV, so S = ln Z + ⟨ΔE⟩/kT = 0.127 + 0.693 = 0.820 k for the cell, against ln 495 = 6.205 k for a random arrangement.

For F2 against temperature: the mean energy and the free energy of the arrangements (meV/atom above the lowest state, without vibrations), their entropy and heat capacity (k per atom), the lowest ordering's share, and the Warren–Cowley parameters of nearest shared sites (Na-Cu), which are negative where unlike neighbours are commoner than by chance. Where the atoms' sizes differ much, that shell can miss the longer bonds, and since the parameters are normalised by the overall composition they can then pass their usual bounds. An ordering's symmetry copies count as arrangements here. A random arrangement's entropy is 0.207 k per atom.
100 K: E +2.7, F +2.7, S 0.000, C 0.000, lowest 100%, α 1.00
200 K: E +2.7, F +2.7, S 0.000, C 0.000, lowest 100%, α 1.00
300 K: E +2.7, F +2.7, S 0.000, C 0.000, lowest 100%, α 1.00
450 K: E +2.7, F +2.7, S 0.000, C 0.002, lowest 100%, α 1.00
600 K: E +2.8, F +2.6, S 0.003, C 0.018, lowest 99%, α 0.99
750 K: E +3.3, F +2.6, S 0.011, C 0.061, lowest 96%, α 0.96; 2.4% has left the framework
900 K: E +4.5, F +2.3, S 0.027, C 0.125, lowest 88%, α 0.90; 7.0% has left the framework
1050 K: E +6.5, F +1.8, S 0.051, C 0.180, lowest 76%, α 0.79; 14% has left the framework
1200 K: E +9.0, F +1.0, S 0.077, C 0.201, lowest 62%, α 0.65; 24% has left the framework
1500 K: E +13.9, F -1.6, S 0.119, C 0.168, lowest 37%, α 0.41; 40% has left the framework
1800 K: E +17.6, F -5.0, S 0.146, C 0.120, lowest 23%, α 0.26; 51% has left the framework

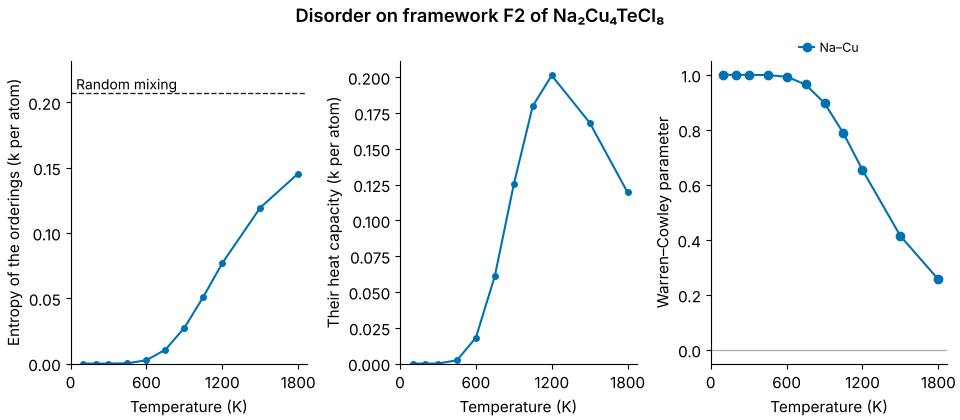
The orderings of framework F2 in equilibrium, without vibrations. Their entropy is 0.000 k per atom at 300 K and 0.027 at 900 K, against 0.207 for random mixing. A negative Warren–Cowley parameter means that unlike neighbours are commoner than by chance; up to 51% of the weight is on orderings that left the framework.

The lowest ordering of F2:
P1; a 8.672, b 9.929, c 10.057, α 93.0, β 115.0, γ 114.8
Na 0.754 0.455 0.431
Na 0.777 0.979 0.399
Na 0.782 0.973 0.945
Na 0.801 0.487 0.903
Cu 0.280 0.318 0.004
Cu 0.465 0.638 0.113
Cu 0.415 0.534 0.466
Cu 0.278 0.007 0.200
Cu 0.300 0.770 0.462
Cu 0.453 0.139 0.612
Cu 0.419 0.037 0.959
Cu 0.343 0.608 0.798
Te 0.062 0.368 0.282
Te 0.068 0.886 0.767
Cl 0.072 0.623 0.727
Cl 0.002 0.109 0.795
Cl 0.482 0.000 0.432
Cl 0.557 0.889 0.087
Cl 0.510 0.739 0.673
Cl 0.999 0.815 0.000
Cl 0.138 0.456 0.051
Cl 0.625 0.667 0.373
Cl 0.086 0.127 0.247
Cl 0.988 0.603 0.298
Cl 0.506 0.500 0.940
Cl 0.559 0.391 0.594
Cl 0.477 0.226 0.156
Cl 0.979 0.300 0.486
Cl 0.126 0.964 0.551
Cl 0.633 0.167 0.870
Na has 5 or 6 Cl at 2.72–2.87 Å; Cu has 3 or 4 Te/Cl at 2.22–2.59 Å; Te–Cl contacts of 2.48–2.76 Å.
Volume 22.80 Å³/atom. Energy +2.7 meV/atom.

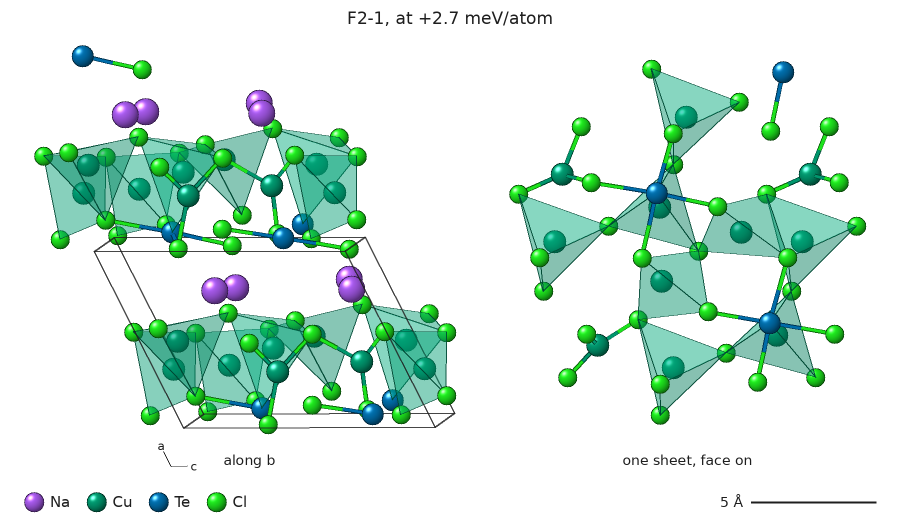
F2-1, at +2.7 meV/atom, seen along b (left) and as one sheet, face on (right), with its conventional cell outlined. Polyhedra are drawn round Cu where four to nine neighbours enclose it, and the bonds of Na are left out.

The special quasirandom structure of F2, relaxed:
P1; a 7.952, b 9.149, c 10.534, α 73.0, β 73.1, γ 71.0
Na 0.077 0.504 0.113
Na 0.571 0.562 0.842
Na 0.881 0.914 0.839
Na 0.125 0.075 0.356
Cu 0.719 0.459 0.468
Cu 0.612 0.911 0.628
Cu 0.257 0.977 0.968
Cu 0.779 0.288 0.029
Cu 0.048 0.529 0.526
Cu 0.155 0.742 0.578
Cu 0.551 0.094 0.079
Cu 0.422 0.608 0.233
Te 0.227 0.404 0.706
Te 0.723 0.928 0.255
Cl 0.686 0.657 0.236
Cl 0.802 0.178 0.248
Cl 0.891 0.976 0.577
Cl 0.547 0.858 0.865
Cl 0.175 0.743 0.362
Cl 0.025 0.850 0.059
Cl 0.929 0.483 0.911
Cl 0.735 0.633 0.585
Cl 0.177 0.147 0.744
Cl 0.242 0.713 0.763
Cl 0.435 0.455 0.103
Cl 0.035 0.374 0.389
Cl 0.694 0.215 0.871
Cl 0.499 0.336 0.519
Cl 0.457 0.987 0.450
Cl 0.251 0.155 0.087
Na has 5 or 6 Cl at 2.62–3.10 Å; Cu has 3 or 4 Te/Cl at 2.17–2.93 Å; Te–Cl contacts of 2.41–2.76 Å.
Volume 22.55 Å³/atom. Energy +24.8 meV/atom.

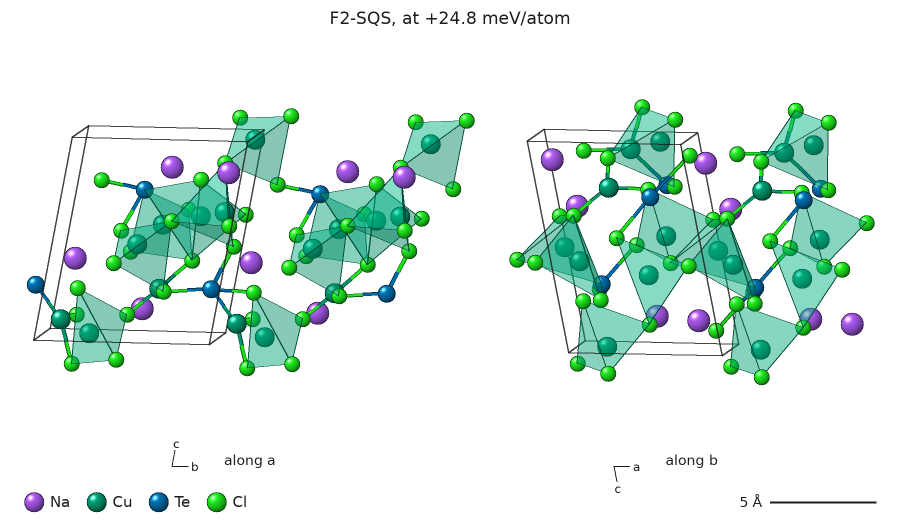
F2-SQS, at +24.8 meV/atom, seen along a (left) and along b (right), with its conventional cell outlined. Polyhedra are drawn round Cu where four to nine neighbours enclose it, and the bonds of Na are left out.

## Competing phases

110 phases of these elements were relaxed in the same potential. They are known or predicted structures, some with an element swapped. The lowest mixture of them with the composition Na2Cu4TeCl8, by shares of the atoms, with formation energies in eV per atom:
0.4000 of CuCl2 (C2/m), -0.6265
0.2667 of NaCl (Fm-3m), -2.0527
0.1333 of CuTe2Cl (P21/c), -0.3335
0.2000 of CuCl (F-43m), -0.5948
The mixture's formation energy is -0.9614 and that of the lowest state of Na2Cu4TeCl8 is -0.9204 eV per atom, so the crystal lies 41.0 meV/atom above the mixture at 0 K, without zero-point energy. At 0 K in this potential, Na2Cu4TeCl8 is unstable against decomposition into CuCl2, NaCl, CuTe2Cl and CuCl. A competing phase that the list lacks would raise that height.

Other phases, with the space group that each started in, its formation energy in eV per atom and its height in meV per atom above that mixture's plane:
CuCl (P63mc) -0.595, 0
Cu13Cl15 (Cm) -0.587, +15
Na6CuCl8 (Fm-3m) -1.753, +15
TeCl4 (C2/c) -0.551, +16
TeCl4 (I41/amd) -0.551, +16
CuTeCl (Fddd) -0.403, +18
Cu3Cl4 (I-42m) -0.590, +18
Cu5Cl7 (P-1) -0.591, +19
TeCl4 (Pmn21) -0.544, +22
NaCuCl3 (P21/c) -1.168, +29
NaCuCl3 (P-1) -1.164, +33
Te3Cl2 (P21/c) -0.285, +34
Na2Cu2Cl5 (Ima2) -1.214, +39
Cu16Cl19 (Cm) -0.562, +41
NaCuCl2 (R-3m) -1.279, +44
Na2CuCl3 (Pnma) -1.516, +50
TeCl (C2/m) -0.325, +56
CuCl (I4/m) -0.536, +58
Te2Cl (Pnma) -0.220, +59
Cu2TeCl2 (P-1) -0.426, +65
Cu2Cl3 (Imm2) -0.547, +67
NaCl (P63/mmc) -1.983, +69
Te (P3221) 0.000, +72
Te (P3121) 0.000, +72
Te (Cmmm) 0.000, +72
Cu2Cl3 (R-3c) -0.541, +73
CuTe2Cl (Cmcm) -0.250, +83
NaCu2Cl4 (P-42m) -0.938, +87
Na3TeCl7 (Cm) -1.289, +88
TeCl (P-1) -0.293, +88
Na3Cu2Cl7 (Ccce) -1.250, +90
Te (Pm-3m) 0.066, +139
CuTe2 (Pa-3) -0.060, +155
Cu2TeCl (P4mm) -0.280, +160
CuTe2 (Pnnm) -0.054, +161
CuTe2 (P2/c) -0.050, +164
CuTeCl7 (P-1) -0.432, +168
CuTe2 (Pma2) -0.045, +170
Cu3Te2Cl (P-1) -0.205, +183
CuTe (Pmmn) -0.102, +184
Na4Cu3Cl12 (Im-3) -1.047, +187
Cu3Te2 (P-421m) -0.112, +217
CuTe (Cmcm) -0.068, +218
Cu7Te4 (P-3m1) -0.122, +222
Cu3Te4 (C2/m) -0.032, +223
NaCuCl4 (P21/c) -0.888, +224
Cu3Te2 (P4mm) -0.101, +228
Cu4Te3 (Pnnm) -0.083, +234
Cu15Te8 (P3m1) -0.113, +238
Cu7Te4 (Imma) -0.099, +245
TeCl6 (R-3) -0.354, +248
Cu2Te (C2/m) -0.105, +252
CuTe (Fm-3m) -0.031, +255
TeCl6 (P4/mnc) -0.328, +274
Cu9Te8 (Cm) -0.017, +282
CuTe (F-43m) -0.003, +283
NaTe6 (C2/c) -0.204, +346
Na3Te22 (I4/m) -0.122, +352
NaCu4Te4 (P-3m1) -0.253, +380
NaCu4Te3 (P4/mmm) -0.270, +434
NaCu3Te3 (R-3) -0.296, +437
NaTe3 (P-3c1) -0.458, +450
NaTe4 (P21/c) -0.280, +461
NaCl3 (Pnma) -0.908, +463
NaTe3 (Im-3m) -0.429, +479
NaCl3 (R-3m) -0.887, +485
NaCu3Te2 (C2/m) -0.356, +488
Cu (Fm-3m) 0.000, +500
NaCu3Te2 (R3m) -0.341, +502
NaCu3Te2 (R-3m) -0.341, +502
Cu (P63/mmc) 0.003, +503
NaCu2Te2 (P-3m1) -0.408, +504
Cu (P63/mmc) 0.008, +507
Na2Cu2Te5 (Cmcm) -0.382, +528
Na4Cl3 (R-3m) -1.705, +543
NaCl5 (Cm) -0.598, +546
NaCuTe2 (P4/nmm) -0.463, +552
Na2Cu4Te3 (C2/m) -0.433, +572
Na2Te5 (Pnma) -0.447, +581
Na2Te5 (C2/m) -0.436, +591
Na2Te5 (Cmcm) -0.425, +602
Na3Cu4Te4 (Pbam) -0.530, +610
Na2Cu2Te3 (C2/m) -0.507, +642
NaTe2 (I-42d) -0.540, +647
Cl2 (Cmce) 0.000, +690
NaCuTe (P4/nmm) -0.623, +706
NaCuTe (P63/mmc) -0.622, +707
Na2Te3 (Pnma) -0.671, +739
Cl2 (P42/ncm) 0.080, +770
Na2Te3 (Cmc21) -0.622, +787
NaTe (Pbcn) -0.840, +904
NaTe (P63/mmc) -0.831, +913
NaTe (P-6m2) -0.807, +937
Na3CuTe2 (Pnma) -0.830, +985
Na5Te3 (I4/mcm) -1.011, +1150
Na2Te (Fm-3m) -1.107, +1194
Na2Te (Pnma) -1.081, +1220
Na2Te (P63/mmc) -1.038, +1264
Na (I-43d) 0.000, +3415
Na (P63/mmc) 0.000, +3415
Na (Im-3m) 0.000, +3416

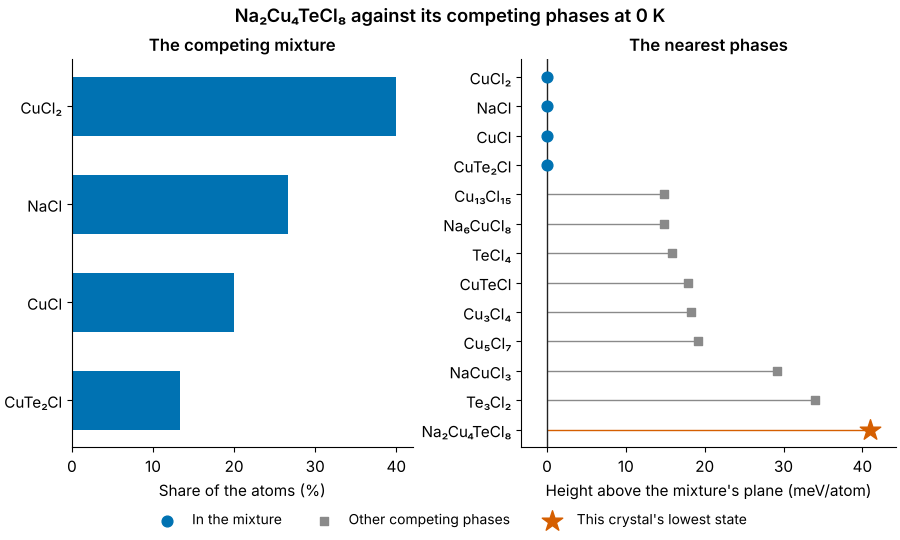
At 0 K the lowest state of Na2Cu4TeCl8 lies 41.0 meV/atom above the lowest mixture of the competing phases that were tried, which by shares of the atoms is 40% CuCl2, 27% NaCl, 20% CuCl and 13% CuTe2Cl. On the right, the lowest form of each nearby phase is set against a plane through the mixture's energies.

## The polymorphs against temperature

A polymorph is one ordered structure, or one framework with all its orderings, and states of nearly the same structure count as one. Its free energy is its static energy, with the free energy of its own orderings if it has any, plus harmonic vibrations, which for a framework are interpolated between those of up to three orderings. The symmetry copies of a framework's lowest ordering don't count as entropy in it, though some may remain where its symmetry wasn't found. Polymorphs don't mix: at each temperature the crystal takes the one of lowest free energy. The harmonic estimate flatters floppy frameworks, above all when hot, and knows nothing of melting. Orderings are worked out for only a few frameworks at most, so any other polymorph has no entropy of mixing, and its free energy is an upper bound.

The polymorphs in order of free energy at 300 K, with the space group (at a tolerance of its own, so it can differ from the other tables') and the volume in Å³/atom of the lowest state, and the energy in meV per atom above the products: static, and then the free energy at 100, 300, 600 and 900 K:
S1, P21, 22.89: +41.0; +37.5, +36.1, +35.1, +49.6
F1, P1, 23.22: +42.4; +38.9, +36.8, +34.8, +46.9 (orderings of one framework)
S5, P1, 22.80: +42.9; +39.3, +37.5, +36.1, +50.1
F2, P1, 22.80: +43.6; +39.9, +38.5, +37.4, +52.1 (orderings of one framework)
S21, P1, 22.75: +44.3; +40.8, +39.2, +38.1, +52.5
S24, P1, 22.73: +44.5; +40.9, +39.3, +38.0, +52.2
S35, P21, 22.88: +44.8; +41.0, +39.5, +38.2, +52.4
S4, P1, 22.70: +42.6; +40.0, +39.7, +40.6, +57.0
S20, P1, 22.69: +44.2; +40.9, +39.9, +39.4, +54.4
S30, P1, 22.89: +44.6; +41.0, +39.9, +39.2, +54.0
S40, P21, 22.68: +45.1; +41.4, +40.0, +38.9, +53.2
S23, P1, 22.08: +44.5; +41.1, +40.1, +39.6, +54.6
S47, P1, 22.84: +45.4; +41.6, +40.2, +39.1, +53.5
S3, P21, 22.92: +42.5; +39.9, +40.5, +42.4, +59.8
S14, P1, 22.81: +44.0; +41.0, +40.7, +41.5, +57.7
S6, Cc, 22.51: +43.4; +40.5, +40.8, +42.2, +59.2
S39, P1, 22.84: +45.1; +42.0, +41.7, +42.3, +58.5
S75, P1, 22.92: +46.4; +43.3, +42.8, +43.2, +59.1
S339, P1, 23.13: +50.4; +46.1, +43.0, +39.6, +51.6
S493, P1, 23.24: +51.9; +47.6, +44.2, +40.3, +52.0
S165, P1, 22.79: +48.2; +45.1, +44.6, +44.9, +60.6
S687, P1, 23.43: +53.5; +49.0, +44.9, +40.1, +50.8
S290, P1, 22.95: +49.9; +46.5, +45.5, +45.1, +60.2
S787, P1, 22.72: +54.4; +49.7, +45.8, +41.0, +51.8
S199, P1, 22.49: +48.8; +45.9, +45.9, +47.0, +63.6
S187, Pc, 22.97: +48.6; +46.5, +46.9, +48.9, +66.5
S533, P1, 22.32: +52.2; +48.9, +47.7, +47.1, +62.0
S954, P1, 23.70: +55.8; +51.8, +48.7, +45.3, +57.5
S777, P1, 21.87: +54.3; +54.7, +59.7, +68.7, +93.3

Would Na2Cu4TeCl8 split into other compounds? At each temperature in K, its lowest polymorph, that polymorph's free energy in meV per atom above the products', so that it splits where this is positive, and the reaction:
0 (static): S1, +41.0; 2 Na2Cu4TeCl8 → 4 CuCl2 + 4 NaCl + CuTe2Cl + 3 CuCl
100: S1, +37.5; 4 Na2Cu4TeCl8 → 8 NaCl + 2 TeCl4 + 15 CuCl + CuTe2Cl
200: S1, +36.8; 4 Na2Cu4TeCl8 → 8 NaCl + 2 TeCl4 + 15 CuCl + CuTe2Cl
300: S1, +36.1; 4 Na2Cu4TeCl8 → 8 NaCl + 2 TeCl4 + 15 CuCl + CuTe2Cl
450: S1, +35.0; 4 Na2Cu4TeCl8 → 8 NaCl + 2 TeCl4 + 15 CuCl + CuTe2Cl
600: F1, +34.8; 4 Na2Cu4TeCl8 → 8 NaCl + 15 CuCl + CuTe2Cl + 2 TeCl4 (gas)
750: F1, +41.1; 4 Na2Cu4TeCl8 → 8 NaCl + 15 CuCl + CuTe2Cl + 2 TeCl4 (gas)
900: F1, +46.9; 4 Na2Cu4TeCl8 → 8 NaCl + 15 CuCl + CuTe2Cl + 2 TeCl4 (gas)

In this potential, at 100, 200, 300 and 450 K Na2Cu4TeCl8 is unstable, and would split into CuCl, CuTe2Cl, NaCl and TeCl4; at 600, 750 and 900 K it is unstable, and would split into CuCl, CuTe2Cl, NaCl and TeCl4 gas. The products are the lowest mixture of the competing phases at each temperature, as ordered harmonic solids or ideal gases at 1 bar. There are no liquids, so a temperature at which a gas appears is rough. They form no solid solutions, which flatters a hot crystal. Nothing here says how fast it would split. At 300 K, the form of TeCl4 that is used had over 1% of imaginary modes in a small supercell, so the products' free energy is rough.

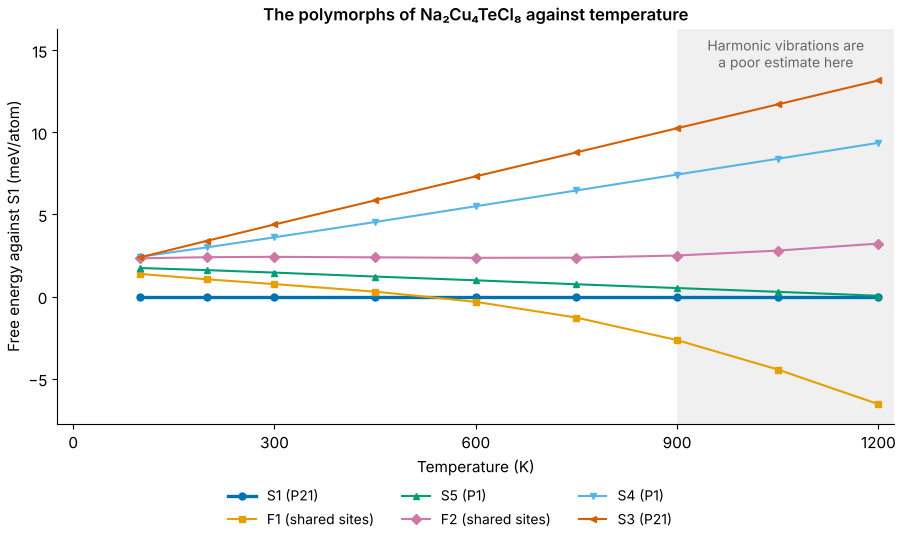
The free energies of the 6 polymorphs that come nearest to the lowest at some temperature up to 900 K, each with harmonic vibrations and any orderings of its own. The lowest is S1 from 100 to 450 K and F1 from 600 to 900 K. The next is F1 at 300 K, 0.8 meV/atom higher, and S1 at 900 K, 2.6 meV/atom higher.

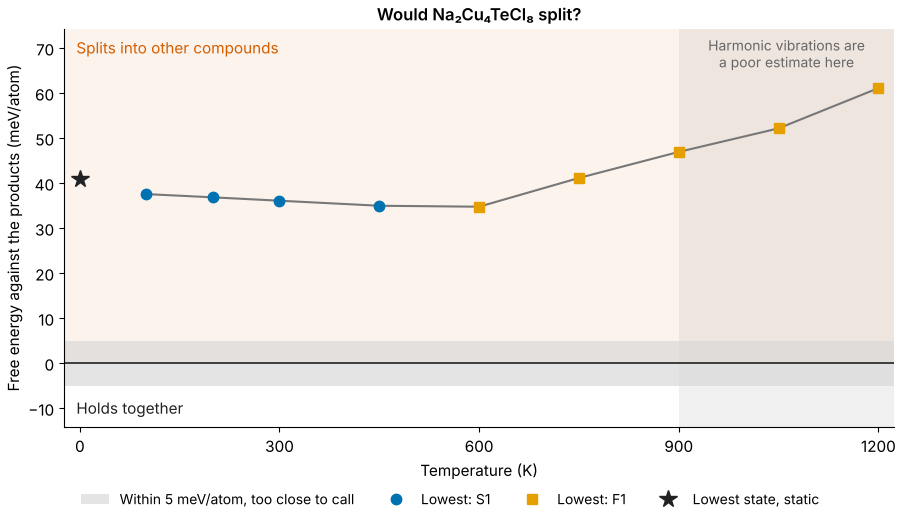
The free energy of the lowest polymorph against the lowest products at each temperature, in the learned potential with harmonic vibrations on both sides. It lies at +36.1 meV/atom at 300 K and +46.9 at 900 K. The products are CuCl, CuTe2Cl, NaCl and TeCl4 at 300 K, and CuCl, CuTe2Cl, NaCl and TeCl4 gas at 900 K. By 1200 K they are CuCl, NaCl, TeCl gas and TeCl4 gas. They form no solid solutions, and nothing is allowed to melt.
